# Isotope shifts of the vibrations: TaBi6SbF40, polymorph F1

The nominal charges in TaBi6SbF40 are Ta +5, Bi +5, Sb +5 and F -1.

## Ordering F1-3 (Cm)

It stands for 36% of the polymorph at 300 K. Its modes are its own, so what follows isn't averaged with other orderings.

The modes are from r²SCAN+rVV10, in our DFT code.

Changing an isotope changes the masses and leaves the force constants alone, so the shifts show which atoms each line belongs to. The dynamical matrix was built again from the force constants that were calculated for the vibrations at Γ, with each of the elements below in turn given another mass, and modes were paired by the overlap of their eigenvectors. A star marks a pair whose squared overlap is under 0.7, where the new mass mixes neighbouring modes and the shift means little. The masses are physical constants.

| Element | Usual mass (amu) | Substituted mass (amu) |
| --- | --- | --- |
| Sb | 121.760 | 122.904 |

| cm⁻¹ | Symmetry | Sb's share (%), and shift with ¹²³Sb (cm⁻¹) |
| --- | --- | --- |
| 39.5 | A″ | 4, -0.01 |
| 39.7 | A′ | 3, -0.01 |
| 48.3 | A″ | 1, 0.00 |
| 50.2 | A′ | 6, -0.01 |
| 52.3 | A″ | 1, 0.00 |
| 55.7 | A′ | 1, 0.00 |
| 56.3 | A′ | 10, -0.03 |
| 57.5 | A″ | 10, -0.03 |
| 59.1 | A′ | 1, 0.00 |
| 60.2 | A′ | 6, -0.02 |
| 61.5 | A″ | 0, 0.00 |
| 65.7 | A′ | 1, 0.00 |
| 70.5 | A′ | 37, -0.12 |
| 73.7 | A″ | 0, 0.00 |
| 78.3 | A″ | 1, 0.00 |
| 86.7 | A″ | 0, 0.00 |
| 87.9 | A″ | 0, 0.00 |
| 88.4 | A′ | 0, 0.00 |
| 90.2 | A″ | 0, 0.00 |
| 93.7 | A″ | 1, 0.00 |
| 94.7 | A′ | 0, 0.00 |
| 100.1 | A′ | 1, -0.01 |
| 100.2 | A″ | 2, -0.01 |
| 101.5 | A″ | 0, 0.00 |
| 102.1 | A′ | 3, -0.01 |
| 106.1 | A′ | 2, -0.01 |
| 111.6 | A′ | 3, -0.01 |
| 112.8 | A″ | 1, 0.00 |
| 113.7 | A′ | 0, 0.00 |
| 118.5 | A′ | 6, -0.04 |
| 121.4 | A″ | 0, 0.00 |
| 122.8 | A″ | 1, 0.00 |
| 123.5 | A′ | 6, -0.03 |
| 125.5 | A′ | 1, -0.01 |
| 125.5 | A″ | 3, -0.02 |
| 130.1 | A″ | 3, -0.02 |
| 131.2 | A′ | 2, -0.01 |
| 133.4 | A″ | 0, 0.00 |
| 135.9 | A″ | 6, -0.04 |
| 137.3 | A″ | 3, -0.02 |
| 138.7 | A′ | 3, -0.02 |
| 138.9 | A″ | 1, -0.01 |
| 144.5 | A′ | 1, 0.00 |
| 144.8 | A″ | 0, 0.00 |
| 149.0 | A″ | 2, -0.01 |
| 149.8 | A′ | 2, -0.01 |
| 150.0 | A″ | 0, 0.00 |
| 150.2 | A′ | 1, 0.00 |
| 155.4 | A″ | 2, -0.02 |
| 158.2 | A″ | 1, -0.01 |
| 161.9 | A′ | 0, 0.00 |
| 163.3 | A″ | 4, -0.03 |
| 165.4 | A′ | 1, 0.00 |
| 167.2 | A′ | 0, 0.00 |
| 167.5 | A′ | 0, 0.00 |
| 167.8 | A″ | 0, 0.00 |
| 169.5 | A″ | 0, 0.00 |
| 171.5 | A′ | 0, 0.00 |
| 175.2 | A″ | 0, 0.00 |
| 177.0 | A′ | 1, -0.01 |
| 178.1 | A″ | 0, 0.00 |
| 181.4 | A′ | 2, -0.02 |
| 183.7 | A′ | 0, 0.00 |
| 184.2 | A″ | 0, 0.00 |
| 184.8 | A′ | 0, 0.00 |
| 189.4 | A′ | 0, 0.00 |
| 190.0 | A″ | 0, 0.00 |
| 193.3 | A′ | 2, -0.02 |
| 195.1 | A″ | 2, -0.02 |
| 197.1 | A″ | 1, -0.01 |
| 197.7 | A′ | 2, -0.01 |
| 204.1 | A″ | 0, 0.00 |
| 206.1 | A″ | 4, -0.04 |
| 206.1 | A′ | 2, -0.02 |
| 207.0 | A′ | 2, -0.02 |
| 215.9 | A′ | 0, 0.00 |
| 217.1 | A′ | 0, 0.00 |
| 220.7 | A″ | 0, 0.00 |
| 221.5 | A′ | 3, -0.03 |
| 221.9 | A″ | 0, 0.00 |
| 225.7 | A″ | 1, -0.01 |
| 231.0 | A′ | 0, 0.00 |
| 232.5 | A″ | 0, 0.00 |
| 233.3 | A′ | 0, 0.00 |
| 235.2 | A″ | 0, 0.00 |
| 236.8 | A″ | 0, 0.00 |
| 237.4 | A′ | 1, -0.01 |
| 240.4 | A″ | 1, -0.01 |
| 240.7 | A′ | 1, -0.02 |
| 243.4 | A′ | 0, 0.00 |
| 247.1 | A′ | 0, 0.00 |
| 247.6 | A″ | 1, -0.01 |
| 253.9 | A′ | 2, -0.03 |
| 257.5 | A′ | 0, 0.00 |
| 266.7 | A″ | 17, -0.22 |
| 267.8 | A′ | 11, -0.14 |
| 269.8 | A′ | 1, -0.02 |
| 273.8 | A″ | 0, -0.01 |
| 275.8 | A′ | 23, -0.30 |
| 284.3 | A″ | 0, 0.00 |
| 288.5 | A′ | 0, 0.00 |
| 407.6 | A″ | 0, 0.00 |
| 408.2 | A″ | 0, 0.00 |
| 461.2 | A″ | 0, 0.00 |
| 462.6 | A′ | 0, 0.00 |
| 467.6 | A″ | 1, -0.01 |
| 468.8 | A′ | 0, 0.00 |
| 497.1 | A′ | 0, 0.00 |
| 507.6 | A′ | 2, -0.05 |
| 565.7 | A′ | 0, 0.00 |
| 572.3 | A′ | 0, 0.00 |
| 573.1 | A″ | 0, 0.00 |
| 574.1 | A′ | 0, 0.00 |
| 578.0 | A′ | 0, 0.00 |
| 579.0 | A″ | 0, 0.00 |
| 587.4 | A′ | 0, 0.00 |
| 589.2 | A′ | 0, 0.00 |
| 590.4 | A′ | 0, 0.00 |
| 591.7 | A″ | 0, 0.00 |
| 593.3 | A′ | 0, 0.00 |
| 594.4 | A″ | 0, 0.00 |
| 594.8 | A′ | 0, 0.00 |
| 596.1 | A″ | 0, 0.00 |
| 599.6 | A′ | 0, 0.00 |
| 600.8 | A″ | 0, 0.00 |
| 603.3 | A″ | 0, 0.00 |
| 605.9 | A′ | 0, 0.00 |
| 606.6 | A″ | 0, 0.00 |
| 611.8 | A′ | 0, 0.00 |
| 613.4 | A′ | 0, 0.00 |
| 617.0 | A″ | 0, 0.00 |
| 620.7 | A″ | 0, 0.00 |
| 626.2 | A′ | 0, -0.01 |
| 634.8 | A′ | 3, -0.09 |
| 654.6 | A′ | 0, -0.01 |
| 673.0 | A′ | 1, -0.02 |
| 676.1 | A′ | 9, -0.29 |
| 676.6 | A″ | 16, -0.50 |
| 704.2 | A′ | 22, -0.71 |
| 704.9 | A″ | 0, 0.00 |
| 744.2 | A′ | 0, 0.00 |

For a small change of mass, or a mode that the element dominates, and unless the mode mixes with a near one of its own symmetry, a shift is close to ω[√(1 − s(1 − m/m′)) − 1], where m and m′ are the two masses and s is the element's share of the kinetic energy. That is exact for a diatomic molecule, and for any mode to first order in the change of mass. For the mode at 704 cm⁻¹ (A′) with ¹²³Sb that is 704.2 × [√(1 − 0.215 × 0.0093) − 1] = -0.71 cm⁻¹, against -0.71 from the whole matrix. The shifts are harmonic, and leave out the change of volume and the disorder of a mixture of isotopes.

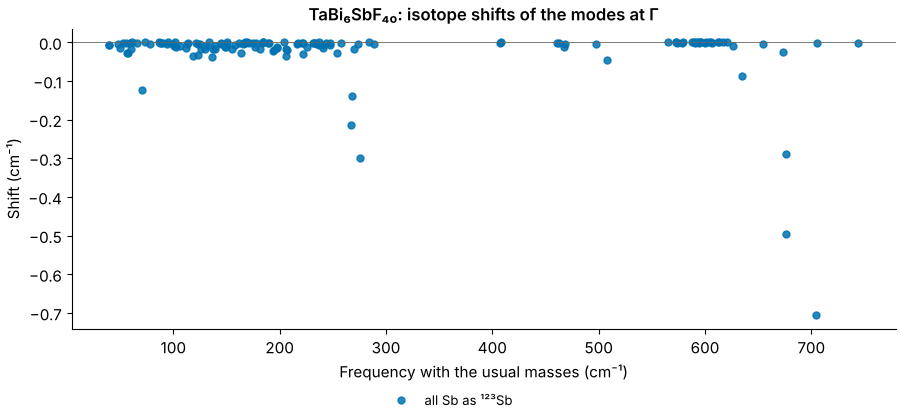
How far each real mode at Γ of ordering F1-3 (Cm) moves when all atoms of one element are given another isotope's mass.

## Ordering F1-1 (P1)

It stands for 28% of the polymorph at 300 K. Its modes are its own, so what follows isn't averaged with other orderings.

The modes are from r²SCAN+rVV10, in our DFT code.

Changing an isotope changes the masses and leaves the force constants alone, so the shifts show which atoms each line belongs to. The dynamical matrix was built again from the force constants that were calculated for the vibrations at Γ, with each of the elements below in turn given another mass, and modes were paired by the overlap of their eigenvectors. A star marks a pair whose squared overlap is under 0.7, where the new mass mixes neighbouring modes and the shift means little. The masses are physical constants.

| Element | Usual mass (amu) | Substituted mass (amu) |
| --- | --- | --- |
| Sb | 121.760 | 122.904 |

| cm⁻¹ | Symmetry | Sb's share (%), and shift with ¹²³Sb (cm⁻¹) |
| --- | --- | --- |
| 39.1 | A | 4, -0.01 |
| 39.6 | A | 4, -0.01 |
| 48.8 | A | 1, 0.00 |
| 49.7 | A | 1, 0.00 |
| 52.2 | A | 3, -0.01 |
| 55.0 | A | 0, 0.00 |
| 57.2 | A | 9, -0.02 |
| 57.4 | A | 11, -0.03 |
| 59.5 | A | 5, -0.01 |
| 60.7 | A | 8, -0.02 |
| 62.5 | A | 1, 0.00 |
| 63.2 | A | 3, -0.01 |
| 70.5 | A | 28, -0.09 |
| 75.2 | A | 2, -0.01 |
| 79.8 | A | 2, -0.01 |
| 84.6 | A | 0, 0.00 |
| 88.5 | A | 0, 0.00 |
| 88.7 | A | 1, 0.00 |
| 90.8 | A | 1, 0.00 |
| 94.6 | A | 2, -0.01 |
| 95.9 | A | 0, 0.00 |
| 100.0 | A | 2, -0.01 |
| 100.6 | A | 1, -0.01 |
| 102.4 | A | 0, 0.00 |
| 103.5 | A | 0, 0.00 |
| 104.8 | A | 1, 0.00 |
| 112.2 | A | 0, 0.00 |
| 113.0 | A | 4, -0.02 |
| 114.9 | A | 2, -0.01 |
| 119.5 | A | 5, -0.03 |
| 120.6 | A | 1, 0.00 |
| 122.7 | A | 1, -0.01 |
| 123.1 | A | 1, -0.01 |
| 124.9 | A | 5, -0.03 |
| 126.2 | A | 2, -0.01 |
| 130.5 | A | 5, -0.03 |
| 132.1 | A | 4, -0.03 |
| 134.4 | A | 0, 0.00 |
| 134.9 | A | 4, -0.02 |
| 137.3 | A | 1, -0.01 |
| 139.6 | A | 1, -0.01 |
| 141.4 | A | 0, 0.00 |
| 142.9 | A | 2, -0.01 |
| 145.1 | A | 1, 0.00 |
| 145.7 | A | 1, -0.01 |
| 148.7 | A | 1, 0.00 |
| 149.6 | A | 1, -0.01 |
| 153.1 | A | 1, -0.01 |
| 153.8 | A | 3, -0.02 |
| 157.1 | A | 1, -0.01 |
| 161.3 | A | 1, -0.01 |
| 163.8 | A | 1, -0.01 |
| 165.9 | A | 0, 0.00 |
| 167.8 | A | 0, 0.00 |
| 168.7 | A | 1, 0.00 |
| 169.2 | A | 0, 0.00 |
| 173.9 | A | 0, 0.00 |
| 175.2 | A | 0, 0.00 |
| 176.6 | A | 1, -0.01 |
| 178.3 | A | 0, 0.00 |
| 179.0 | A | 0, 0.00 |
| 181.0 | A | 0, 0.00 |
| 183.7 | A | 1, -0.01 |
| 185.6 | A | 1, -0.01 |
| 187.7 | A | 1, -0.01 |
| 189.6 | A | 1, -0.01 |
| 191.6 | A | 1, -0.01 |
| 194.6 | A | 2, -0.02 |
| 195.3 | A | 2, -0.02 |
| 196.4 | A | 1, -0.01 |
| 198.7 | A | 1, -0.01 |
| 204.7 | A | 0, 0.00 |
| 205.5 | A | 3, -0.03 |
| 206.6 | A | 3, -0.03 |
| 208.2 | A | 1, -0.01 |
| 209.8 | A | 1, -0.01 |
| 212.2 | A | 2, -0.02 |
| 220.1 | A | 0, 0.00 |
| 222.2 | A | 1, -0.01 |
| 225.7 | A | 3, -0.03 |
| 228.4 | A | 1, -0.01 |
| 229.6 | A | 1, -0.01 |
| 231.7 | A | 0, 0.00 |
| 234.4 | A | 0, 0.00 |
| 235.5 | A | 0, 0.00 |
| 237.3 | A | 0, 0.00 |
| 238.3 | A | 0, -0.01 |
| 240.0 | A | 0, 0.00 |
| 242.3 | A | 1, -0.01 |
| 244.7 | A | 1, -0.02 |
| 246.4 | A | 1, -0.01 |
| 247.1 | A | 0, 0.00 |
| 250.2 | A | 2, -0.02 |
| 254.5 | A | 3, -0.04 |
| 260.6 | A | 5, -0.06 |
| 270.5 | A | 15, -0.19 |
| 274.9 | A | 6, -0.07 |
| 277.5 | A | 7, -0.09 |
| 280.8 | A | 18, -0.23 |
| 285.6 | A | 0, 0.00 |
| 297.7 | A | 1, -0.01 |
| 396.5 | A | 0, 0.00 |
| 418.9 | A | 0, 0.00 |
| 455.4 | A | 0, 0.00 |
| 456.2 | A | 0, 0.00 |
| 473.5 | A | 1, -0.01 |
| 476.2 | A | 0, -0.01 |
| 488.9 | A | 0, 0.00 |
| 516.7 | A | 2, -0.05 |
| 565.0 | A | 0, 0.00 |
| 570.1 | A | 0, 0.00 |
| 572.9 | A | 0, 0.00 |
| 573.4 | A | 0, 0.00 |
| 574.6 | A | 0, 0.00 |
| 578.2 | A | 0, 0.00 |
| 587.6 | A | 0, 0.00 |
| 588.2 | A | 0, 0.00 |
| 589.2 | A | 0, 0.00 |
| 591.3 | A | 0, 0.00 |
| 592.2 | A | 0, 0.00 |
| 592.7 | A | 0, 0.00 |
| 593.9 | A | 0, 0.00 |
| 596.4 | A | 0, 0.00 |
| 597.9 | A | 0, 0.00 |
| 601.6 | A | 0, 0.00 |
| 603.7 | A | 0, 0.00 |
| 605.1 | A | 0, 0.00 |
| 606.4 | A | 0, 0.00 |
| 611.6 | A | 0, 0.00 |
| 612.3 | A | 0, 0.00 |
| 614.1 | A | 0, 0.00 |
| 616.6 | A | 0, 0.00 |
| 623.0 | A | 0, -0.01 |
| 635.8 | A | 3, -0.09 |
| 666.8 | A | 1, -0.04 |
| 674.4 | A | 11, -0.34 |
| 675.6 | A | 11, -0.35 |
| 685.0 | A | 2, -0.05 |
| 702.6 | A | 21, -0.69 |
| 713.9 | A | 1, -0.04 |
| 751.2 | A | 0, -0.01 |

For a small change of mass, or a mode that the element dominates, and unless the mode mixes with a near one of its own symmetry, a shift is close to ω[√(1 − s(1 − m/m′)) − 1], where m and m′ are the two masses and s is the element's share of the kinetic energy. That is exact for a diatomic molecule, and for any mode to first order in the change of mass. For the mode at 703 cm⁻¹ (A) with ¹²³Sb that is 702.6 × [√(1 − 0.209 × 0.0093) − 1] = -0.68 cm⁻¹, against -0.69 from the whole matrix. The shifts are harmonic, and leave out the change of volume and the disorder of a mixture of isotopes.

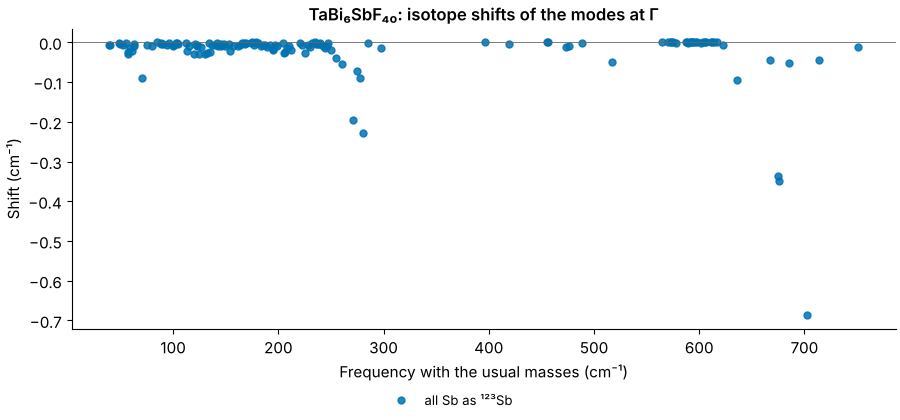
How far each real mode at Γ of ordering F1-1 (P1) moves when all atoms of one element are given another isotope's mass.

## Ordering F1-6 (P1)

It stands for 22% of the polymorph at 300 K. Its modes are its own, so what follows isn't averaged with other orderings.

The modes are from r²SCAN+rVV10, in our DFT code.

Changing an isotope changes the masses and leaves the force constants alone, so the shifts show which atoms each line belongs to. The dynamical matrix was built again from the force constants that were calculated for the vibrations at Γ, with each of the elements below in turn given another mass, and modes were paired by the overlap of their eigenvectors. A star marks a pair whose squared overlap is under 0.7, where the new mass mixes neighbouring modes and the shift means little. The masses are physical constants.

| Element | Usual mass (amu) | Substituted mass (amu) |
| --- | --- | --- |
| Sb | 121.760 | 122.904 |

| cm⁻¹ | Symmetry | Sb's share (%), and shift with ¹²³Sb (cm⁻¹) |
| --- | --- | --- |
| 39.1 | A | 4, -0.01 |
| 39.6 | A | 3, -0.01 |
| 48.7 | A | 1, 0.00 |
| 50.3 | A | 6, -0.01 |
| 52.1 | A | 2, -0.01 |
| 55.0 | A | 0, 0.00 |
| 56.4 | A | 10, -0.03 |
| 58.3 | A | 10, -0.03 |
| 59.3 | A | 2, 0.00 |
| 60.2 | A | 6, -0.02 |
| 62.0 | A | 0, 0.00 |
| 65.7 | A | 2, -0.01 |
| 69.2 | A | 33, -0.11 |
| 74.6 | A | 0, 0.00 |
| 79.6 | A | 1, 0.00 |
| 84.2 | A | 0, 0.00 |
| 88.3 | A | 0, 0.00 |
| 89.6 | A | 1, -0.01 |
| 90.7 | A | 0, 0.00 |
| 94.8 | A | 1, -0.01 |
| 95.5 | A | 0, 0.00 |
| 99.9 | A | 1, 0.00 |
| 100.2 | A | 3, -0.01 |
| 102.3 | A | 0, 0.00 |
| 103.7 | A | 2, -0.01 |
| 104.8 | A | 2, -0.01 |
| 112.2 | A | 1, -0.01 |
| 112.9 | A | 2, -0.01 |
| 115.0 | A | 2, -0.01 |
| 118.7 | A | 5, -0.03 |
| 121.3 | A | 0, 0.00 |
| 122.5 | A | 3, -0.02 |
| 123.4 | A | 1, -0.01 |
| 125.4 | A | 2, -0.01 |
| 126.2 | A | 4, -0.02 |
| 129.2 | A | 2, -0.01 |
| 131.5 | A | 2, -0.01 |
| 133.2 | A | 0, 0.00 |
| 137.1 | A | 6, -0.04 |
| 137.8 | A | 4, -0.02 |
| 138.8 | A | 2, -0.01 |
| 140.3 | A | 2, -0.01 |
| 142.1 | A | 0, 0.00 |
| 144.7 | A | 0, 0.00 |
| 146.1 | A | 0, 0.00 |
| 149.5 | A | 1, -0.01 |
| 151.1 | A | 1, 0.00 |
| 153.1 | A | 0, 0.00 |
| 154.5 | A | 1, -0.01 |
| 157.5 | A | 2, -0.01 |
| 159.7 | A | 2, -0.01 |
| 163.0 | A | 3, -0.02 |
| 166.3 | A | 0, 0.00 |
| 168.4 | A | 1, -0.01 |
| 168.9 | A | 1, -0.01 |
| 171.3 | A | 0, 0.00 |
| 173.1 | A | 0, 0.00 |
| 174.5 | A | 0, 0.00 |
| 176.3 | A | 1, -0.01 |
| 178.8 | A | 0, 0.00 |
| 179.3 | A | 0, 0.00 |
| 182.7 | A | 0, 0.00 |
| 183.0 | A | 2, -0.02 |
| 185.5 | A | 1, -0.01 |
| 186.6 | A | 0, 0.00 |
| 188.1 | A | 0, 0.00 |
| 190.3 | A | 2, -0.01 |
| 192.5 | A | 1, -0.01 |
| 194.8 | A | 2, -0.02 |
| 196.7 | A | 1, -0.01 |
| 199.9 | A | 1, -0.01 |
| 202.4 | A | 0, 0.00 |
| 204.5 | A | 3, -0.03 |
| 205.1 | A | 2, -0.02 |
| 206.8 | A | 3, -0.03 |
| 210.3 | A | 1, -0.01 |
| 211.5 | A | 0, 0.00 |
| 219.1 | A | 1, -0.01 |
| 220.1 | A | 0, 0.00 |
| 221.3 | A | 1, -0.01 |
| 229.4 | A | 1, -0.01 |
| 230.7 | A | 1, -0.01 |
| 232.2 | A | 0, 0.00 |
| 233.6 | A | 0, 0.00 |
| 235.1 | A | 0, -0.01 |
| 236.4 | A | 0, 0.00 |
| 238.1 | A | 0, 0.00 |
| 240.6 | A | 0, 0.00 |
| 244.9 | A | 0, 0.00 |
| 246.1 | A | 0, 0.00 |
| 248.4 | A | 1, -0.01 |
| 249.8 | A | 0, -0.01 |
| 253.7 | A | 2, -0.03 |
| 259.2 | A | 1, -0.01 |
| 264.3 | A | 14, -0.18 |
| 267.8 | A | 12, -0.15 |
| 273.2 | A | 7, -0.10 |
| 274.9 | A | 5, -0.06 |
| 277.9 | A | 14, -0.18 |
| 285.3 | A | 1, -0.01 |
| 287.1 | A | 1, -0.01 |
| 406.8 | A | 0, 0.00 |
| 408.9 | A | 0, 0.00 |
| 460.8 | A | 0, 0.00 |
| 463.4 | A | 0, 0.00 |
| 467.4 | A | 0, -0.01 |
| 468.1 | A | 0, -0.01 |
| 497.5 | A | 0, 0.00 |
| 507.2 | A | 2, -0.05 |
| 565.8 | A | 0, 0.00 |
| 570.6 | A | 0, 0.00 |
| 572.9 | A | 0, 0.00 |
| 574.2 | A | 0, 0.00 |
| 575.8 | A | 0, 0.00 |
| 578.4 | A | 0, 0.00 |
| 588.1 | A | 0, 0.00 |
| 588.9 | A | 0, 0.00 |
| 590.2 | A | 0, 0.00 |
| 591.9 | A | 0, 0.00 |
| 593.1 | A | 0, 0.00 |
| 593.4 | A | 0, 0.00 |
| 593.6 | A | 0, 0.00 |
| 597.7 | A | 0, 0.00 |
| 600.2 | A | 0, 0.00 |
| 601.6 | A | 0, 0.00 |
| 603.8 | A | 0, 0.00 |
| 605.9 | A | 0, 0.00 |
| 608.4 | A | 0, 0.00 |
| 612.5 | A | 0, 0.00 |
| 612.9 | A | 0, 0.00 |
| 613.6 | A | 0, 0.00 |
| 619.0 | A | 0, 0.00 |
| 623.0 | A | 0, -0.01 |
| 635.1 | A | 3, -0.09 |
| 661.8 | A | 1, -0.03 |
| 670.8 | A | 10, -0.32 |
| 675.9 | A | 10, -0.32 |
| 681.8 | A | 4, -0.12 |
| 702.3 | A | 20, -0.66 |
| 706.5 | A | 2, -0.06 |
| 744.3 | A | 0, 0.00 |

For a small change of mass, or a mode that the element dominates, and unless the mode mixes with a near one of its own symmetry, a shift is close to ω[√(1 − s(1 − m/m′)) − 1], where m and m′ are the two masses and s is the element's share of the kinetic energy. That is exact for a diatomic molecule, and for any mode to first order in the change of mass. For the mode at 702 cm⁻¹ (A) with ¹²³Sb that is 702.3 × [√(1 − 0.199 × 0.0093) − 1] = -0.65 cm⁻¹, against -0.66 from the whole matrix. The shifts are harmonic, and leave out the change of volume and the disorder of a mixture of isotopes.

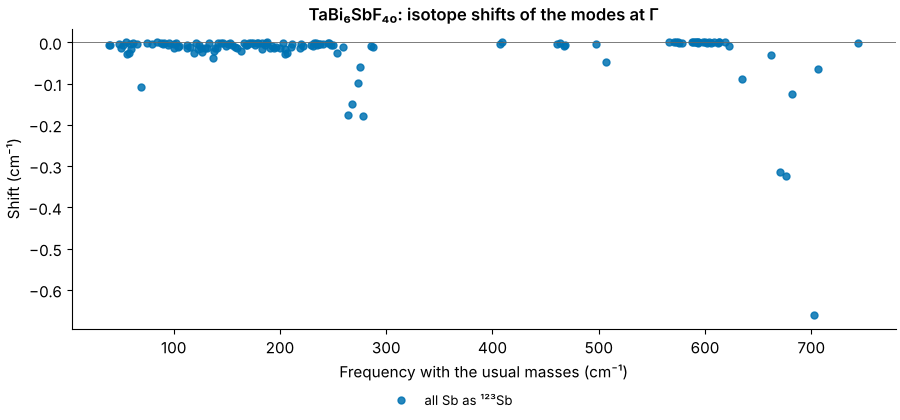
How far each real mode at Γ of ordering F1-6 (P1) moves when all atoms of one element are given another isotope's mass.
